# Phonon polaritons: RbCu2BO3, polymorph S3

The nominal charges in RbCu2BO3 are Rb +1, Cu +1, B +3 and O -2.

The modes are from r²SCAN+rVV10, and the response to a field from r²SCAN, in our DFT code.

Light and a polar vibration of the same frequency mix into a phonon polariton. Its wave vector is k = 2πν√ε(ν), where ε(ν) is ε∞ plus each mode's S/(ν₀² − ν²). The strengths S follow from the Born charges and the modes, and are printed in the log of the infrared spectrum.

With ε∞ of 3.237, 3.382 and 3.878 along x, y and z, and without damping, these give the following. A dash marks a negative permittivity, at which no wave travels.

| cm⁻¹ | ε xx | ε yy | ε zz | k/2π along x, y, z's fields (cm⁻¹) |
| --- | --- | --- | --- | --- |
| 20.4 | 4.92 | 6.08 | 6.18 | 45 50 51 |
| 40.4 | 5.30 | 7.05 | 8.12 | 93 107 115 |
| 60.4 | 27.53 | 18.51 | 5.48 | 317 260 141 |
| 80.4 | 5.44 | 2.28 | 5.56 | 187 121 190 |
| 100.4 | 4.55 | 4.23 | 15.96 | 214 207 401 |
| 120.4 | 2.64 | 4.26 | 3.02 | 196 249 209 |
| 140.4 | 3.47 | 8.01 | 4.57 | 261 397 300 |
| 160.4 | 4.75 | 3.89 | 4.58 | 350 316 343 |
| 180.4 | 5.21 | 5.16 | 3.30 | 412 410 328 |
| 200.4 | 11.65 | 2.83 | 4.14 | 684 337 408 |
| 220.4 | 2.30 | 3.88 | 4.39 | 334 434 462 |
| 240.4 | -16.14 | 3.74 | 4.56 | – 465 514 |
| 260.4 | 1.39 | 3.93 | 4.74 | 307 516 567 |
| 280.4 | 2.08 | 4.04 | 5.65 | 404 564 667 |
| 300.4 | 2.54 | 4.12 | 4.85 | 479 610 661 |
| 320.4 | 2.89 | 4.19 | 5.11 | 545 656 724 |
| 340.4 | 2.31 | 4.27 | 5.47 | 518 703 796 |
| 360.4 | 2.86 | 4.36 | 6.19 | 609 753 897 |
| 380.4 | 2.84 | 4.52 | 8.85 | 642 809 1132 |
| 400.4 | 3.00 | 3.70 | -6.07 | 693 771 – |
| 420.4 | 3.07 | 4.59 | 2.08 | 737 900 607 |
| 440.4 | 3.13 | 5.01 | 3.27 | 780 986 796 |
| 460.4 | 3.20 | 6.90 | 7.82 | 823 1209 1287 |
| 480.4 | 3.37 | 2.32 | 3.54 | 882 732 904 |
| 500.4 | 3.16 | 3.73 | 4.82 | 889 967 1098 |
| 520.4 | 3.24 | 4.16 | 3.66 | 937 1061 996 |
| 540.4 | 3.29 | 4.52 | 3.87 | 980 1149 1063 |
| 560.4 | 3.34 | 5.09 | 3.98 | 1025 1265 1118 |
| 580.4 | 3.41 | 7.38 | 4.07 | 1072 1577 1170 |
| 600.4 | 3.50 | -0.11 | 4.14 | 1124 – 1222 |
| 620.4 | 3.69 | 2.81 | 4.21 | 1192 1041 1273 |
| 640.4 | 4.39 | 3.42 | 4.29 | 1341 1184 1327 |
| 660.4 | 1.59 | 3.75 | 3.71 | 832 1279 1271 |
| 680.4 | -0.93 | 4.07 | 4.42 | – 1372 1431 |
| 700.4 | 2.87 | 4.64 | 4.62 | 1187 1509 1506 |
| 720.4 | 3.10 | -4.55 | 4.28 | 1268 – 1490 |
| 740.4 | 4.78 | 2.84 | 5.38 | 1618 1247 1717 |
| 760.4 | 2.96 | 3.47 | 1.45 | 1309 1417 916 |
| 780.4 | 3.07 | 3.69 | 3.62 | 1368 1499 1485 |
| 800.4 | 3.12 | 3.83 | 3.94 | 1414 1566 1589 |
| 820.4 | 3.16 | 3.93 | 4.09 | 1457 1627 1659 |
| 840.4 | 3.18 | 4.02 | 4.18 | 1499 1686 1719 |
| 860.4 | 3.20 | 4.11 | 4.26 | 1540 1744 1775 |
| 880.4 | 3.22 | 4.20 | 4.32 | 1580 1804 1830 |
| 900.4 | 3.24 | 4.30 | 4.38 | 1620 1867 1885 |
| 920.4 | 3.26 | 4.41 | 4.44 | 1661 1934 1940 |
| 940.4 | 3.27 | 4.57 | 4.51 | 1701 2009 1997 |
| 960.4 | 3.29 | 4.83 | 4.60 | 1743 2111 2059 |
| 980.4 | 3.43 | 6.42 | 4.79 | 1816 2483 2146 |
| 1000.4 | 3.30 | 4.02 | 4.41 | 1816 2005 2100 |
| 1020.4 | 3.32 | 4.55 | 4.66 | 1860 2176 2204 |
| 1040.4 | 3.34 | 4.84 | 4.79 | 1902 2288 2277 |
| 1060.4 | 3.37 | 5.12 | 4.92 | 1946 2399 2351 |
| 1080.4 | 3.39 | 5.46 | 5.07 | 1990 2525 2432 |
| 1100.4 | 3.42 | 5.93 | 5.26 | 2036 2680 2523 |
| 1120.4 | 3.46 | 6.64 | 5.52 | 2085 2888 2631 |
| 1140.4 | 3.52 | 7.92 | 5.91 | 2138 3209 2772 |
| 1160.4 | 3.59 | 11.01 | 6.61 | 2200 3850 2983 |
| 1180.4 | 3.72 | 31.72 | 8.38 | 2278 6648 3418 |
| 1200.4 | 4.00 | -10.30 | 33.21 | 2401 – 6918 |
| 1220.4 | 5.15 | -1.45 | 0.52 | 2770 – 881 |
| 1240.4 | 0.54 | 0.90 | 3.40 | 911 1174 2286 |
| 1260.4 | 2.59 | 2.16 | 4.70 | 2028 1854 2734 |
| 1280.4 | 2.96 | 3.22 | 6.12 | 2203 2296 3169 |
| 1300.4 | 3.16 | 4.62 | 9.24 | 2311 2795 3954 |
| 1320.4 | 3.34 | 8.50 | 55.92 | 2413 3851 9874 |
| 1340.4 | 3.62 | -23.92 | -4.79 | 2550 – – |
| 1360.4 | 4.57 | -2.05 | -0.38 | 2907 – – |
| 1380.4 | -0.06 | 0.05 | 0.99 | – 305 1374 |
| 1400.4 | 2.31 | 0.89 | 1.67 | 2127 1318 1811 |
| 1420.4 | 2.65 | 1.35 | 2.08 | 2314 1652 2051 |
| 1440.4 | 2.80 | 1.66 | 2.36 | 2410 1855 2214 |
| 1460.4 | 2.88 | 1.88 | 2.56 | 2479 2001 2339 |
| 1480.4 | 2.93 | 2.04 | 2.72 | 2536 2117 2441 |
| 1500.4 | 2.97 | 2.18 | 2.84 | 2587 2213 2529 |
| 1520.4 | 3.00 | 2.28 | 2.94 | 2634 2297 2606 |
| 1540.4 | 3.02 | 2.37 | 3.02 | 2679 2373 2677 |
| 1560.4 | 3.04 | 2.45 | 3.09 | 2722 2442 2742 |
| 1580.4 | 3.06 | 2.51 | 3.15 | 2764 2506 2804 |
| 1600.4 | 3.07 | 2.57 | 3.20 | 2805 2566 2862 |
| 1620.4 | 3.08 | 2.62 | 3.24 | 2845 2623 2918 |
| 1640.4 | 3.09 | 2.67 | 3.28 | 2884 2678 2972 |
| 1660.4 | 3.10 | 2.71 | 3.32 | 2924 2731 3024 |
| 1680.4 | 3.11 | 2.74 | 3.35 | 2963 2782 3075 |
| 1700.4 | 3.11 | 2.77 | 3.38 | 3001 2832 3125 |
| 1720.4 | 3.12 | 2.80 | 3.40 | 3039 2880 3174 |

Where some of the whole tensor's principal values are negative and others positive the crystal is hyperbolic, and guides light on cones. These are the ranges over which the number of negative values stays the same, leaving out those narrower than 3 cm⁻¹:

| From (cm⁻¹) | To (cm⁻¹) | Signs |
| --- | --- | --- |
| 63 | 70 | one principal value negative |
| 104 | 110 | one principal value negative |
| 206 | 214 | one principal value negative |
| 239 | 251 | one principal value negative |
| 398 | 408 | one principal value negative |
| 469 | 474 | one principal value negative |
| 591 | 601 | one principal value negative |
| 653 | 657 | one principal value negative |
| 719 | 722 | one principal value negative |
| 754 | 758 | one principal value negative |
| 1187 | 1203 | one principal value negative |
| 1204 | 1219 | two negative |
| 1219 | 1231 | one principal value negative |
| 1233 | 1239 | one principal value negative |
| 1323 | 1336 | one principal value negative |
| 1337 | 1364 | two negative |
| 1365 | 1374 | one principal value negative |
| 1374 | 1379 | two negative |

A flat face binds a surface polariton near where ε rises through −1, and a small sphere resonates where it rises through −2. Taking each axis as if it were isotropic, and leaving out crossings that lie within 1 cm⁻¹ of a mode with strength along that axis:

| Axis | ε = −1 (cm⁻¹) | ε = −2 (cm⁻¹) |
| --- | --- | --- |
| x | 62, 91, 130, 213, 248, 656, 1238, 1379 | 62, 90, 129, 212, 246, 656, 1237, 1378 |
| y | 69, 143, 193, 473, 599, 722, 987, 1223, 1368 | 68, 143, 193, 473, 598, 721, 987, 1218, 1361 |
| z | 45, 109, 173, 406, 463, 758, 1216, 1355 | 108, 172, 404, 757, 1215, 1349 |

With a break of under 0.5 cm⁻¹ taken as none, the widest band in which ε is under −1 is 238.6–247.9 cm⁻¹ along x, 1187.3–1223.1 cm⁻¹ along y and 1323.1–1355.2 cm⁻¹ along z. Such a band can end within 1 cm⁻¹ of a mode, and so at a crossing that the table leaves out.

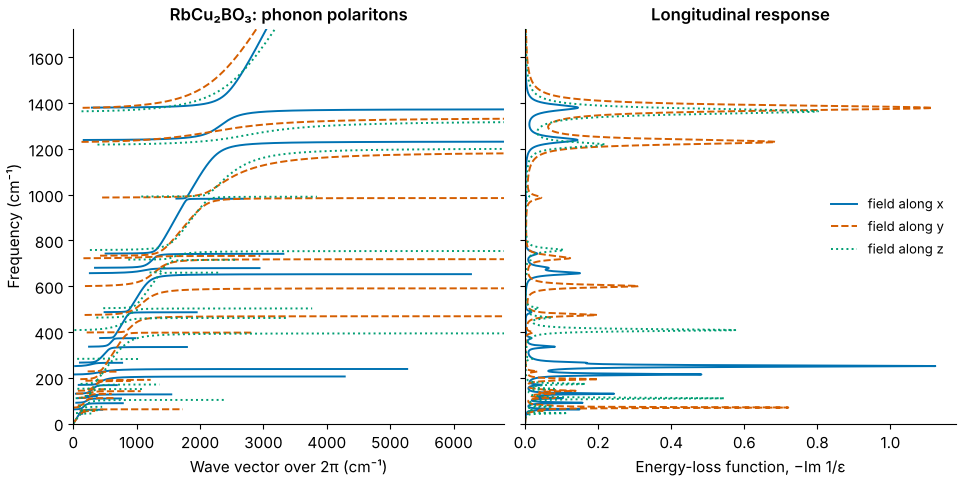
Left: the dispersion of light in polymorph S3 of RbCu2BO3, without damping, for a field along each Cartesian axis. No wave travels where a curve is missing. Right: the energy-loss function with the assumed widths, which peaks at the longitudinal frequencies.

The widest ranges over which it is hyperbolic without a break, on a grid with steps of 0.29 cm⁻¹, are 1323–1380, 1187–1231 and 395–408 cm⁻¹.
